# Inelastic neutron scattering: SrEuCdSe3O9, polymorph F1

The nominal charges in SrEuCdSe3O9 are Sr +2, Eu +2, Cd +2, Se +4 and O -2.

The phonons here are calculated in the learned interatomic potential that was used for the structure search.

A neutron that creates a phonon loses that phonon's energy, so the scattering at each momentum transfer Q maps the spectrum. For one mode of angular frequency ω and eigenvector e, the strength is |Σ b·exp(−Q·U·Q/2)·(Q·e)/√m|²·(n + 1)·ħ/(2ω). Σ runs over the primitive cell's N atoms, b is the natural element's coherent scattering length in pymatgen's table, U the atom's mean square displacement, m its mass and n the mode's occupation. The dynamical matrix is taken at Q with the atoms' positions in its phases, so e already holds the phase factor through which the atoms interfere. S(Q, E) is the sum of the strengths in an energy bin, averaged over the directions of Q, and divided by N and by the bin's width. Modes under 0.1 THz are left out.

Polymorph F1 is an ensemble of orderings. This covers ordering F1-1 (P1, 60 atoms), ordering F1-107 (P1, 60 atoms) and ordering F1-564 (P1, 60 atoms), which stand for 74%, 17% and 9% of its weight at 300 K, each for itself and for any uncalculated orderings that are assigned to it.

## Ordering F1-1

The phonons are the learned potential's, from a supercell of 2580 atoms. In each of 40 shells of Q, 0.25 1/Å thick, 100 vectors were drawn at random. The table gives S(Q, E) in thousandths of fm² per meV and atom, averaged over ranges of Q in 1/Å. Empty rows are skipped. Below the optical modes the scattering comes from few of the vectors, and is the least sure. Warming fills the low modes, but its thermal factor also weakens every one-phonon line, so the warm spectrum can lie under the cold one at high energies.

| Energy (meV) | 20 K, Q 0 to 2 | 20 K, Q 2 to 4 | 20 K, Q 4 to 6 | 20 K, Q 6 to 8 | 20 K, Q 8 to 10 | 300 K, Q 2 to 10 |
| --- | --- | --- | --- | --- | --- | --- |
| 0.0 to 2.6 | 0.2 | 5.8 | 30.3 | 37.7 | 41.1 | 209.8 |
| 2.6 to 5.2 | 1.0 | 11.6 | 37.2 | 55.1 | 88.1 | 200.8 |
| 5.2 to 7.8 | 2.3 | 27.6 | 82.9 | 122.5 | 205.8 | 310.2 |
| 7.8 to 10.4 | 2.8 | 33.7 | 91.4 | 151.5 | 237.2 | 276.0 |
| 10.4 to 13.1 | 4.5 | 39.0 | 113.2 | 186.8 | 275.8 | 270.9 |
| 13.1 to 15.7 | 5.2 | 35.3 | 97.0 | 168.1 | 252.1 | 205.6 |
| 15.7 to 18.3 | 3.7 | 25.5 | 76.1 | 123.0 | 188.9 | 135.7 |
| 18.3 to 20.9 | 4.1 | 22.4 | 72.0 | 115.3 | 184.6 | 119.9 |
| 20.9 to 23.5 | 3.3 | 21.4 | 64.7 | 108.4 | 161.7 | 99.4 |
| 23.5 to 26.1 | 3.0 | 26.2 | 72.1 | 120.5 | 179.7 | 100.3 |
| 26.1 to 28.7 | 2.1 | 18.0 | 47.4 | 81.1 | 113.9 | 62.5 |
| 28.7 to 31.3 | 1.2 | 9.3 | 21.5 | 39.7 | 55.5 | 28.5 |
| 31.3 to 33.9 | 1.8 | 14.2 | 37.4 | 62.4 | 87.1 | 44.5 |
| 33.9 to 36.5 | 1.1 | 8.1 | 20.8 | 36.5 | 50.7 | 24.2 |
| 36.5 to 39.2 | 0.2 | 0.6 | 1.5 | 2.9 | 3.7 | 1.8 |
| 41.8 to 44.4 | 0.5 | 3.4 | 9.0 | 16.5 | 23.4 | 9.4 |
| 44.4 to 47.0 | 2.5 | 16.2 | 42.0 | 75.8 | 111.4 | 45.1 |
| 47.0 to 49.6 | 0.0 | 0.2 | 0.5 | 0.9 | 1.5 | 0.6 |
| 49.6 to 52.2 | 1.3 | 6.8 | 19.0 | 32.5 | 51.4 | 20.0 |
| 52.2 to 54.8 | 1.8 | 9.7 | 25.3 | 44.9 | 66.7 | 26.9 |
| 54.8 to 57.4 | 1.1 | 7.3 | 18.3 | 33.9 | 49.5 | 19.8 |
| 57.4 to 60.0 | 1.3 | 7.1 | 15.6 | 30.5 | 42.7 | 17.2 |
| 60.0 to 62.7 | 0.4 | 2.0 | 4.5 | 8.6 | 13.7 | 5.1 |
| 83.5 to 86.1 | 0.1 | 0.7 | 1.5 | 2.7 | 4.0 | 1.6 |
| 86.1 to 88.8 | 0.2 | 3.2 | 6.3 | 12.0 | 19.3 | 7.3 |
| 88.8 to 91.4 | 0.4 | 3.9 | 8.4 | 16.0 | 22.3 | 9.0 |
| 91.4 to 94.0 | 0.4 | 4.2 | 8.9 | 17.9 | 23.2 | 9.4 |
| 94.0 to 96.6 | 0.5 | 4.5 | 9.6 | 18.2 | 27.4 | 10.2 |
| 96.6 to 99.2 | 0.4 | 3.0 | 6.5 | 13.3 | 17.5 | 6.9 |
| 99.2 to 101.8 | 0.4 | 2.2 | 4.8 | 9.6 | 14.1 | 5.2 |
| 101.8 to 104.4 | 1.1 | 4.4 | 10.2 | 21.1 | 29.8 | 11.1 |
| 104.4 to 107.0 | 1.0 | 4.4 | 10.0 | 20.1 | 29.4 | 10.8 |
| 107.0 to 109.6 | 0.1 | 0.7 | 1.6 | 3.4 | 4.5 | 1.8 |

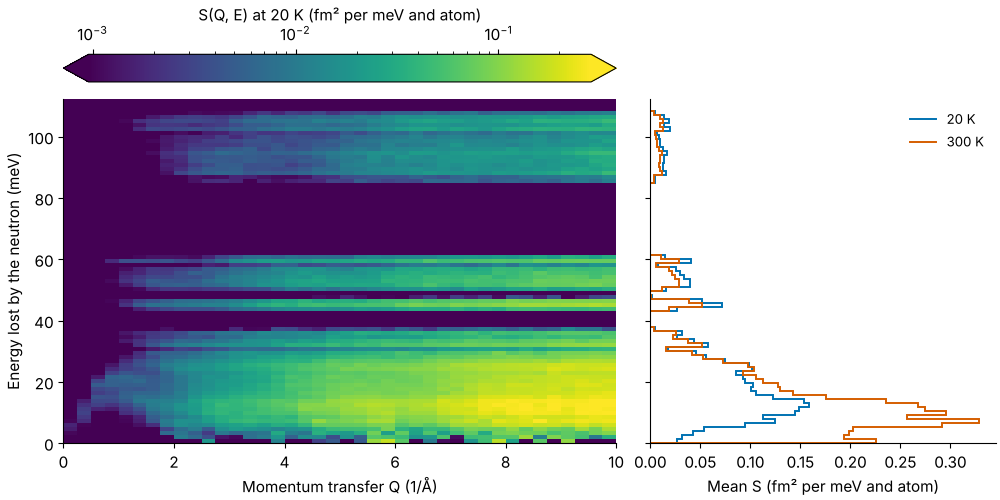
The coherent one-phonon scattering by a powder of ordering F1-1 at 20 K (left, on a logarithmic scale), and its mean over Q from 2 to 10 1/Å at two temperatures (right). The speckle comes from sampling 100 vectors in each shell of Q.

These are the peaks of the mean spectrum at 20 K. A peak is a bin, 1.31 meV wide, that stands over three combined standard errors above the dip between it and any higher one. The search starts after the first bin that lies wholly above 0.1 THz, and at most the ten highest are listed.

| Energy (meV) | THz | S (fm² per meV and atom) | Standard error of S over ten batches of directions |
| --- | --- | --- | --- |
| 7.2 | 1.74 | 0.1247 | ±0.0028 |
| 12.4 | 3.00 | 0.1588 | ±0.0023 |
| 24.1 | 5.84 | 0.1011 | ±0.0013 |
| 32.0 | 7.73 | 0.0572 | ±0.0008 |
| 35.9 | 8.68 | 0.0315 | ±0.0007 |
| 45.0 | 10.89 | 0.0711 | ±0.0007 |
| 51.6 | 12.47 | 0.0395 | ±0.0006 |
| 59.4 | 14.36 | 0.0401 | ±0.0005 |
| 102.5 | 24.78 | 0.0194 | ±0.0003 |
| 105.1 | 25.41 | 0.0183 | ±0.0003 |

## Ordering F1-107

The phonons are the learned potential's, from a supercell of 2580 atoms. In each of 40 shells of Q, 0.25 1/Å thick, 100 vectors were drawn at random. The table gives S(Q, E) in thousandths of fm² per meV and atom, averaged over ranges of Q in 1/Å. Empty rows are skipped. Below the optical modes the scattering comes from few of the vectors, and is the least sure. Warming fills the low modes, but its thermal factor also weakens every one-phonon line, so the warm spectrum can lie under the cold one at high energies.

| Energy (meV) | 20 K, Q 0 to 2 | 20 K, Q 2 to 4 | 20 K, Q 4 to 6 | 20 K, Q 6 to 8 | 20 K, Q 8 to 10 | 300 K, Q 2 to 10 |
| --- | --- | --- | --- | --- | --- | --- |
| 0.0 to 2.6 | 0.3 | 6.0 | 24.0 | 31.2 | 68.0 | 225.7 |
| 2.6 to 5.2 | 1.1 | 13.3 | 41.8 | 62.2 | 95.2 | 215.4 |
| 5.2 to 7.8 | 2.7 | 30.3 | 89.7 | 135.9 | 229.7 | 332.7 |
| 7.8 to 10.4 | 3.0 | 33.9 | 91.1 | 149.6 | 233.5 | 268.5 |
| 10.4 to 13.0 | 4.6 | 38.7 | 111.3 | 182.9 | 276.4 | 265.2 |
| 13.0 to 15.6 | 5.0 | 35.3 | 97.9 | 167.1 | 250.0 | 203.9 |
| 15.6 to 18.3 | 3.8 | 25.0 | 74.3 | 122.0 | 188.4 | 133.0 |
| 18.3 to 20.9 | 3.9 | 20.7 | 68.6 | 109.7 | 170.8 | 112.5 |
| 20.9 to 23.5 | 3.0 | 22.0 | 64.3 | 110.5 | 162.2 | 98.5 |
| 23.5 to 26.1 | 3.0 | 25.9 | 72.0 | 119.3 | 176.4 | 98.7 |
| 26.1 to 28.7 | 2.4 | 19.8 | 51.9 | 88.4 | 124.2 | 67.9 |
| 28.7 to 31.3 | 1.1 | 8.9 | 21.7 | 38.4 | 53.3 | 27.6 |
| 31.3 to 33.9 | 1.8 | 13.5 | 35.5 | 58.3 | 83.1 | 41.6 |
| 33.9 to 36.5 | 1.1 | 8.4 | 21.3 | 38.0 | 52.0 | 24.7 |
| 36.5 to 39.1 | 0.2 | 0.7 | 1.9 | 3.0 | 4.4 | 2.0 |
| 41.7 to 44.3 | 0.6 | 3.9 | 10.1 | 18.4 | 26.1 | 10.1 |
| 44.3 to 46.9 | 2.3 | 14.4 | 37.0 | 68.7 | 100.4 | 40.0 |
| 46.9 to 49.5 | 0.2 | 1.4 | 3.8 | 6.3 | 9.8 | 3.8 |
| 49.5 to 52.2 | 1.2 | 6.7 | 19.1 | 32.5 | 50.9 | 20.0 |
| 52.2 to 54.8 | 1.8 | 10.0 | 25.3 | 44.8 | 68.1 | 26.5 |
| 54.8 to 57.4 | 1.1 | 7.2 | 17.8 | 32.7 | 47.3 | 18.8 |
| 57.4 to 60.0 | 1.2 | 6.5 | 14.6 | 28.4 | 40.6 | 15.9 |
| 60.0 to 62.6 | 0.5 | 2.8 | 6.0 | 11.4 | 17.1 | 6.6 |
| 83.4 to 86.0 | 0.0 | 0.4 | 0.8 | 1.7 | 2.7 | 1.0 |
| 86.0 to 88.7 | 0.3 | 3.9 | 7.7 | 14.5 | 22.8 | 8.7 |
| 88.7 to 91.3 | 0.4 | 3.8 | 8.1 | 15.3 | 21.4 | 8.5 |
| 91.3 to 93.9 | 0.5 | 4.3 | 9.1 | 18.4 | 24.3 | 9.7 |
| 93.9 to 96.5 | 0.5 | 4.1 | 8.9 | 17.5 | 24.9 | 9.4 |
| 96.5 to 99.1 | 0.4 | 3.0 | 6.6 | 13.2 | 18.1 | 6.9 |
| 99.1 to 101.7 | 0.5 | 3.0 | 6.5 | 13.2 | 19.1 | 7.0 |
| 101.7 to 104.3 | 0.9 | 3.7 | 8.6 | 17.5 | 25.5 | 9.3 |
| 104.3 to 106.9 | 0.9 | 4.0 | 9.1 | 18.7 | 26.6 | 9.8 |
| 106.9 to 109.5 | 0.2 | 1.1 | 2.4 | 4.7 | 6.4 | 2.5 |

These are the peaks of the mean spectrum at 20 K. A peak is a bin, 1.30 meV wide, that stands over three combined standard errors above the dip between it and any higher one. The search starts after the first bin that lies wholly above 0.1 THz, and at most the ten highest are listed.

| Energy (meV) | THz | S (fm² per meV and atom) | Standard error of S over ten batches of directions |
| --- | --- | --- | --- |
| 7.2 | 1.73 | 0.1349 | ±0.0026 |
| 11.1 | 2.68 | 0.1539 | ±0.0019 |
| 24.1 | 5.83 | 0.1048 | ±0.0016 |
| 31.9 | 7.72 | 0.0594 | ±0.0009 |
| 35.9 | 8.67 | 0.0352 | ±0.0009 |
| 45.0 | 10.88 | 0.0595 | ±0.0005 |
| 51.5 | 12.45 | 0.0430 | ±0.0006 |
| 56.7 | 13.71 | 0.0278 | ±0.0005 |
| 59.3 | 14.34 | 0.0326 | ±0.0006 |
| 88.0 | 21.28 | 0.0177 | ±0.0003 |

## Ordering F1-564

The phonons are the learned potential's, from a supercell of 2580 atoms. In each of 40 shells of Q, 0.25 1/Å thick, 100 vectors were drawn at random. The table gives S(Q, E) in thousandths of fm² per meV and atom, averaged over ranges of Q in 1/Å. Empty rows are skipped. Below the optical modes the scattering comes from few of the vectors, and is the least sure. Warming fills the low modes, but its thermal factor also weakens every one-phonon line, so the warm spectrum can lie under the cold one at high energies.

| Energy (meV) | 20 K, Q 0 to 2 | 20 K, Q 2 to 4 | 20 K, Q 4 to 6 | 20 K, Q 6 to 8 | 20 K, Q 8 to 10 | 300 K, Q 2 to 10 |
| --- | --- | --- | --- | --- | --- | --- |
| 0.0 to 2.6 | 0.3 | 5.9 | 17.8 | 32.9 | 55.9 | 191.6 |
| 2.6 to 5.2 | 1.3 | 15.0 | 49.8 | 75.1 | 113.1 | 247.0 |
| 5.2 to 7.8 | 2.6 | 29.8 | 85.1 | 131.8 | 212.6 | 316.7 |
| 7.8 to 10.4 | 3.2 | 34.7 | 96.3 | 155.4 | 246.4 | 279.3 |
| 10.4 to 13.1 | 4.7 | 39.6 | 113.2 | 187.5 | 274.3 | 266.0 |
| 13.1 to 15.7 | 4.8 | 33.4 | 95.0 | 158.0 | 242.0 | 193.8 |
| 15.7 to 18.3 | 4.0 | 27.2 | 80.2 | 133.6 | 200.6 | 142.4 |
| 18.3 to 20.9 | 3.6 | 18.8 | 61.2 | 96.6 | 154.6 | 99.9 |
| 20.9 to 23.5 | 2.9 | 20.6 | 60.1 | 103.3 | 155.0 | 93.6 |
| 23.5 to 26.1 | 3.3 | 28.9 | 82.2 | 136.1 | 196.1 | 110.4 |
| 26.1 to 28.7 | 2.4 | 19.3 | 49.1 | 83.5 | 121.5 | 64.0 |
| 28.7 to 31.3 | 0.9 | 7.2 | 19.1 | 30.6 | 43.4 | 22.2 |
| 31.3 to 34.0 | 1.7 | 12.6 | 32.1 | 53.7 | 78.7 | 38.2 |
| 34.0 to 36.6 | 1.2 | 8.9 | 22.6 | 39.9 | 55.0 | 26.3 |
| 36.6 to 39.2 | 0.2 | 1.1 | 3.1 | 5.0 | 5.9 | 3.2 |
| 41.8 to 44.4 | 0.5 | 3.6 | 10.0 | 17.5 | 23.8 | 10.0 |
| 44.4 to 47.0 | 2.5 | 16.0 | 40.5 | 75.1 | 111.2 | 43.2 |
| 47.0 to 49.6 | 0.0 | 0.1 | 0.3 | 0.5 | 0.6 | 0.3 |
| 49.6 to 52.2 | 1.3 | 7.2 | 20.4 | 34.4 | 52.5 | 20.9 |
| 52.2 to 54.9 | 1.7 | 9.9 | 24.9 | 44.3 | 70.2 | 26.3 |
| 54.9 to 57.5 | 1.1 | 6.7 | 15.9 | 30.6 | 41.9 | 16.8 |
| 57.5 to 60.1 | 1.4 | 7.3 | 16.5 | 32.1 | 45.1 | 17.7 |
| 60.1 to 62.7 | 0.4 | 2.2 | 4.8 | 9.0 | 13.8 | 5.2 |
| 83.6 to 86.2 | 0.0 | 0.2 | 0.6 | 1.1 | 1.3 | 0.6 |
| 86.2 to 88.8 | 0.3 | 3.8 | 8.0 | 14.8 | 22.4 | 8.6 |
| 88.8 to 91.4 | 0.4 | 4.5 | 9.3 | 17.6 | 25.7 | 10.0 |
| 91.4 to 94.0 | 0.5 | 4.2 | 8.9 | 18.2 | 25.2 | 9.6 |
| 94.0 to 96.7 | 0.4 | 3.5 | 7.7 | 14.9 | 20.5 | 7.8 |
| 96.7 to 99.3 | 0.5 | 3.5 | 7.5 | 15.5 | 21.8 | 8.0 |
| 99.3 to 101.9 | 0.7 | 3.2 | 7.5 | 14.7 | 21.2 | 7.8 |
| 101.9 to 104.5 | 0.9 | 3.5 | 8.0 | 16.5 | 23.8 | 8.6 |
| 104.5 to 107.1 | 0.9 | 3.9 | 8.8 | 18.0 | 24.7 | 9.3 |
| 107.1 to 109.7 | 0.1 | 0.7 | 1.6 | 3.5 | 5.2 | 1.8 |

These are the peaks of the mean spectrum at 20 K. A peak is a bin, 1.31 meV wide, that stands over three combined standard errors above the dip between it and any higher one. The search starts after the first bin that lies wholly above 0.1 THz, and at most the ten highest are listed.

| Energy (meV) | THz | S (fm² per meV and atom) | Standard error of S over ten batches of directions |
| --- | --- | --- | --- |
| 11.1 | 2.68 | 0.1574 | ±0.0026 |
| 17.6 | 4.26 | 0.1149 | ±0.0015 |
| 25.5 | 6.16 | 0.1129 | ±0.0011 |
| 32.0 | 7.74 | 0.0631 | ±0.0011 |
| 34.6 | 8.37 | 0.0422 | ±0.0011 |
| 45.1 | 10.90 | 0.0638 | ±0.0009 |
| 51.6 | 12.48 | 0.0435 | ±0.0007 |
| 56.8 | 13.74 | 0.0322 | ±0.0006 |
| 59.4 | 14.37 | 0.0324 | ±0.0006 |
| 105.1 | 25.42 | 0.0171 | ±0.0003 |

## Limits

As a test, six supercells were drawn from the harmonic phonons' own distribution of displacements, with zero-point motion. This is the rms force that the harmonic constants miss in them, as a share of the whole, at the first of 100, 300 and 600 K where it passes 40%. The test's supercell is smaller than the phonons', and has harmonic constants of its own. A large share need not shift an element's mean frequency much.

| T (K) | All atoms of ordering F1-1 | O | Se | Sr | Cd | Eu |
| --- | --- | --- | --- | --- | --- | --- |
| 600 | 34% | 36% | 29% | 33% | 51% | 38% |

| T (K) | All atoms of ordering F1-107 | O | Se | Sr | Cd | Eu |
| --- | --- | --- | --- | --- | --- | --- |
| 600 | 34% | 36% | 29% | 35% | 54% | 30% |

| T (K) | All atoms of ordering F1-564 | O | Se | Sr | Cd | Eu |
| --- | --- | --- | --- | --- | --- | --- |
| 300 | 26% | 27% | 23% | 26% | 46% | 25% |

The bars cover the sampling alone. Incoherent scattering, absorption, scattering by several phonons and the modes' widths are left out, as is which Q and E an instrument can reach. With the force constants interpolated between the supercell's own wave vectors, ordering F1-1 has imaginary modes down to 0.28i THz, which are left out of any sum that meets them. At q = (1/8, 0, −1/8) in the conventional cell's reciprocal axes, interpolation gives 0.28i THz, and a supercell that holds that wave vector gives 0.34 THz. So that mode is an artefact of the interpolation. With the force constants interpolated between the supercell's own wave vectors, ordering F1-107 has imaginary modes down to 0.25i THz, which are left out of any sum that meets them. At q = (1/8, 0, −1/8) in the conventional cell's reciprocal axes, interpolation gives 0.25i THz, and a supercell that holds that wave vector gives 0.34 THz. So that mode is an artefact of the interpolation. With the force constants interpolated between the supercell's own wave vectors, ordering F1-564 has imaginary modes down to 0.24i THz, which are left out of any sum that meets them. At q = (1/8, 0, −1/8) in the conventional cell's reciprocal axes, interpolation gives 0.24i THz, and a supercell that holds that wave vector gives 0.34 THz. So that mode is an artefact of the interpolation. For Cd in ordering F1-1 51% of the rms force isn't harmonic at 600 K, so that element's motion is rough from there. For Cd in ordering F1-107 54% of the rms force isn't harmonic at 600 K, so that element's motion is rough from there. For Cd in ordering F1-564 46% of the rms force isn't harmonic at 300 K, so that element's motion is rough from there. No separate long-range electric term is added to the phonons, so the splitting of longitudinal from transverse optical modes is missing at Γ and rough near it. Neutrons are strongly absorbed by natural Cd and Eu, and that absorption is left out. The potential has no spins, and magnetic scattering is left out. The scattering length of Cd is complex and depends on energy, and one real number is used for it. The scattering length of Eu is complex and depends on energy, and one real number is used for it.

Further known sources of error: the form of the fit or interpolation.
